# The statistical mechanics of Lu9Nb2Tl

Lu9Nb2Tl is treated as an alloy, with no charges. This works out the orderings within each of its polymorphs, which polymorph is lowest at each temperature, and whether it would split into other compounds. These energies come from a learned interatomic potential, not from DFT, and are for static structures at zero pressure. Heights are in meV per atom above the lowest state that the search found. A structure is given by its space group, its conventional cell in Å and degrees, and one atom of each site, with its Wyckoff position and fractional coordinates. Wave vectors and meshes refer to the primitive cell that was calculated, which isn't always the one printed. An atom's neighbours are those within 1.2 times the distance of its nearest, with each distance scaled by the two atoms' covalent radii, and any within the sum of those radii.

## Exchanges

The energy in eV to exchange two atoms and relax, from the cheapest to the dearest exchange tried:
In S2, in a cell of 48 atoms: Nb with Lu, 0.45 to 1.74; Nb with Tl, 1.11 to 2.20; Lu with Tl, 0.00 to 1.85.
In S8, in a cell of 48 atoms: Nb with Lu, 0.01 to 1.62; Nb with Tl, 1.08 to 2.35; Lu with Tl, 0.00 to 0.33.
In S17, in a cell of 48 atoms: Nb with Lu, 0.45 to 1.68; Nb with Tl, 1.07 to 2.24; Lu with Tl, 0.00 to 1.82.
In S37, in a cell of 48 atoms: Nb with Lu, 1.25 to 1.65; Nb with Tl, 1.45 to 2.87; Lu with Tl, 0.04 to 1.00.

## Framework F1

Framework F1 was taken from state S2. In its cell of 48 atoms, Lu and Tl share sites, which gives 91390 arrangements. With the shared sites taken as alike it has space group P4/nmm, and 16 symmetry operations map the cell on itself. 3891 distinct ones were relaxed. A lattice cluster expansion proposed most of them, by importance sampling, but every energy is the potential's own. In 26 the atoms left the framework as they relaxed.

At 300 K, kT = 0.02585 eV. For F1, the 10 largest terms g exp(−ΔE/kT), with ΔE in eV for the cell of 48 atoms above its lowest ordering, and g the number of arrangements that an ordering stands for:
1 × exp(−0.0000/0.02585) = 1
2 × exp(−0.0469/0.02585) = 0.326
2 × exp(−0.0476/0.02585) = 0.3176
2 × exp(−0.0485/0.02585) = 0.3066
2 × exp(−0.0491/0.02585) = 0.2999
2 × exp(−0.0491/0.02585) = 0.2993
2 × exp(−0.0492/0.02585) = 0.2982
2 × exp(−0.0494/0.02585) = 0.2954
2 × exp(−0.0500/0.02585) = 0.2889
2 × exp(−0.0501/0.02585) = 0.2879
The other 3881 orderings add 44.11.
Z = 47.83, so F = −kT ln Z = -0.1000 eV for the cell, or -2.08 meV/atom. The mean ΔE is 0.1133 eV, so S = ln Z + ⟨ΔE⟩/kT = 3.868 + 4.385 = 8.252 k for the cell, against ln 91390 = 11.423 k for a random arrangement.

At 900 K, kT = 0.07756 eV. For F1, the 10 largest terms g exp(−ΔE/kT), with ΔE in eV for the cell of 48 atoms above its lowest ordering, and g the number of arrangements that an ordering stands for:
43.08 × exp(−0.1739/0.07756) = 4.578
14.71 × exp(−0.1136/0.07756) = 3.399
27.99 × exp(−0.1658/0.07756) = 3.301
12.32 × exp(−0.1027/0.07756) = 3.276
11.95 × exp(−0.1010/0.07756) = 3.247
27.06 × exp(−0.1647/0.07756) = 3.235
27.94 × exp(−0.1675/0.07756) = 3.224
29.2 × exp(−0.1709/0.07756) = 3.222
27.89 × exp(−0.1675/0.07756) = 3.217
13.19 × exp(−0.1095/0.07756) = 3.212
The other 3881 orderings add 2211.
Z = 2245, so F = −kT ln Z = -0.5985 eV for the cell, or -12.47 meV/atom. The mean ΔE is 0.1935 eV, so S = ln Z + ⟨ΔE⟩/kT = 7.716 + 2.495 = 10.212 k for the cell, against ln 91390 = 11.423 k for a random arrangement.

For F1 against temperature: the mean energy and the free energy of the arrangements (meV/atom above the lowest state, without vibrations), their entropy and heat capacity (k per atom), the lowest ordering's share, and the Warren–Cowley parameters of nearest shared sites (Lu-Tl), which are negative where unlike neighbours are commoner than by chance. Where the atoms' sizes differ much, that shell can miss the longer bonds, and since the parameters are normalised by the overall composition they can then pass their usual bounds. An ordering's symmetry copies count as arrangements here. A random arrangement's entropy is 0.238 k per atom.
100 K: E +0.2, F 0.0, S 0.024, C 0.114, lowest 84%, α 0.23
200 K: E +1.6, F -0.7, S 0.131, C 0.130, lowest 12%, α 0.23; 27% rests on samples worth 226 independent ones
300 K: E +2.4, F -2.0, S 0.172, C 0.076, lowest 2.1%, α 0.23; 56% rests on samples worth 430 independent ones
450 K: E +3.1, F -4.4, S 0.195, C 0.040, lowest 0.4%, α 0.23; 73% rests on samples worth 782 independent ones
600 K: E +3.6, F -7.0, S 0.204, C 0.027, lowest 0.1%, α 0.23; 79% rests on samples worth 1020 independent ones
750 K: E +3.9, F -9.7, S 0.209, C 0.020, lowest 0.1%, α 0.23; 82% rests on samples worth 1155 independent ones
900 K: E +4.1, F -12.4, S 0.213, C 0.017, lowest under 0.05%, α 0.23; 84% rests on samples worth 1231 independent ones
1050 K: E +4.3, F -15.2, S 0.215, C 0.015, lowest under 0.05%, α 0.23; 85% rests on samples worth 1276 independent ones
1200 K: E +4.5, F -18.0, S 0.217, C 0.014, lowest under 0.05%, α 0.24; 86% rests on samples worth 1302 independent ones
1500 K: E +4.8, F -23.6, S 0.220, C 0.012, lowest under 0.05%, α 0.24; 87% rests on samples worth 1323 independent ones
1800 K: E +5.1, F -29.3, S 0.222, C 0.011, lowest under 0.05%, α 0.24; 88% rests on samples worth 1319 independent ones

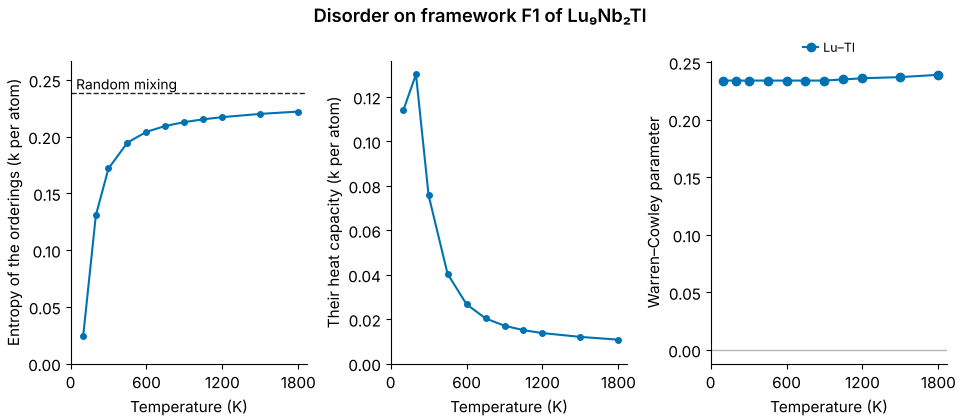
The orderings of framework F1 in equilibrium, without vibrations. Their entropy is 0.172 k per atom at 300 K and 0.213 at 900 K, against 0.238 for random mixing. A negative Warren–Cowley parameter means that unlike neighbours are commoner than by chance.

The lowest ordering of F1:
P1; a 3.448, b 3.448, c 106.555, α 90.0, β 90.0, γ 90.0
Lu 0.499 0.500 0.053
Lu 0.998 0.999 0.331
Lu 0.998 0.000 0.200
Lu 0.498 0.500 0.092
Lu 0.999 0.000 0.030
Lu 0.998 0.000 0.239
Lu 0.498 0.499 0.308
Lu 0.499 0.500 0.400
Lu 0.999 0.001 0.469
Lu 0.498 0.500 0.262
Lu 0.498 0.499 0.354
Lu 0.999 0.000 0.423
Lu 0.499 0.501 0.492
Lu 0.997 0.000 0.285
Lu 0.998 0.000 0.377
Lu 0.499 0.500 0.446
Lu 0.500 0.502 0.537
Lu 0.002 0.001 0.846
Lu 0.002 0.003 0.670
Lu 0.000 0.002 0.560
Lu 0.501 0.503 0.621
Lu 0.502 0.502 0.778
Lu 0.501 0.502 0.583
Lu 0.999 0.001 0.514
Lu 0.502 0.503 0.732
Lu 0.502 0.501 0.823
Lu 0.501 0.500 0.915
Lu 0.000 0.999 0.983
Lu 0.003 0.002 0.755
Lu 0.501 0.501 0.869
Lu 0.001 0.000 0.938
Lu 0.500 0.499 0.007
Lu 0.002 0.002 0.800
Lu 0.001 0.000 0.892
Lu 0.500 0.500 0.961
Lu 0.002 0.003 0.709
Nb 0.998 0.000 0.110
Nb 0.498 0.500 0.182
Nb 0.498 0.500 0.124
Nb 0.498 0.500 0.154
Nb 0.999 0.000 0.139
Nb 0.998 0.000 0.169
Nb 0.001 0.003 0.640
Nb 0.502 0.503 0.652
Tl 0.998 0.000 0.072
Tl 0.498 0.500 0.220
Tl 0.001 0.003 0.602
Tl 0.502 0.503 0.690
Lu has 12 or 13 neighbours at 3.12–3.46 Å; Nb has 9 to 14 neighbours at 2.76–3.45 Å (uncounted ones from 3.45); Tl has 8 neighbours at 3.19–3.21 Å.
Volume 26.39 Å³/atom. Energy +0.1 meV/atom.

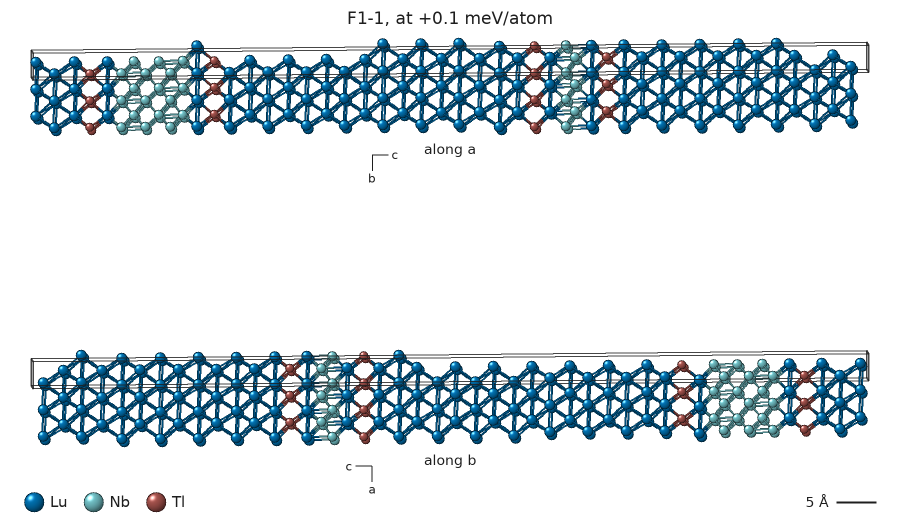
F1-1, at +0.1 meV/atom, seen along a (above) and along b (below), with its conventional cell outlined.

The special quasirandom structure of F1, relaxed:
P1; a 3.443, b 3.443, c 107.109, α 90.0, β 90.0, γ 90.0
Lu 0.001 0.997 0.330
Lu 0.003 0.996 0.067
Lu 0.000 0.996 0.200
Lu 0.503 0.496 0.091
Lu 0.003 0.996 0.029
Lu 0.001 0.996 0.246
Lu 0.501 0.496 0.307
Lu 0.501 0.497 0.399
Lu 0.002 0.998 0.467
Lu 0.501 0.497 0.353
Lu 0.001 0.997 0.422
Lu 0.502 0.498 0.490
Lu 0.001 0.996 0.285
Lu 0.001 0.997 0.376
Lu 0.502 0.497 0.444
Lu 0.501 0.496 0.223
Lu 0.502 0.498 0.535
Lu 0.002 0.998 0.597
Lu 0.004 0.999 0.846
Lu 0.003 0.998 0.670
Lu 0.502 0.498 0.621
Lu 0.504 0.499 0.784
Lu 0.503 0.498 0.693
Lu 0.502 0.498 0.574
Lu 0.002 0.998 0.513
Lu 0.503 0.498 0.739
Lu 0.504 0.498 0.915
Lu 0.003 0.997 0.983
Lu 0.003 0.999 0.762
Lu 0.504 0.498 0.869
Lu 0.004 0.998 0.937
Lu 0.503 0.497 0.006
Lu 0.004 0.999 0.807
Lu 0.004 0.998 0.892
Lu 0.504 0.497 0.960
Lu 0.003 0.998 0.716
Nb 0.002 0.996 0.110
Nb 0.501 0.496 0.181
Nb 0.502 0.496 0.123
Nb 0.501 0.496 0.153
Nb 0.002 0.996 0.138
Nb 0.001 0.996 0.168
Nb 0.003 0.998 0.639
Nb 0.503 0.498 0.651
Tl 0.503 0.497 0.048
Tl 0.501 0.496 0.265
Tl 0.002 0.998 0.555
Tl 0.504 0.499 0.827
Lu has 12 or 13 neighbours at 3.14–3.53 Å; Nb has 9 to 14 neighbours at 2.75–3.44 Å (uncounted ones from 3.44); Tl has 8 neighbours at 3.20–3.21 Å.
Volume 26.45 Å³/atom. Energy +6.1 meV/atom.

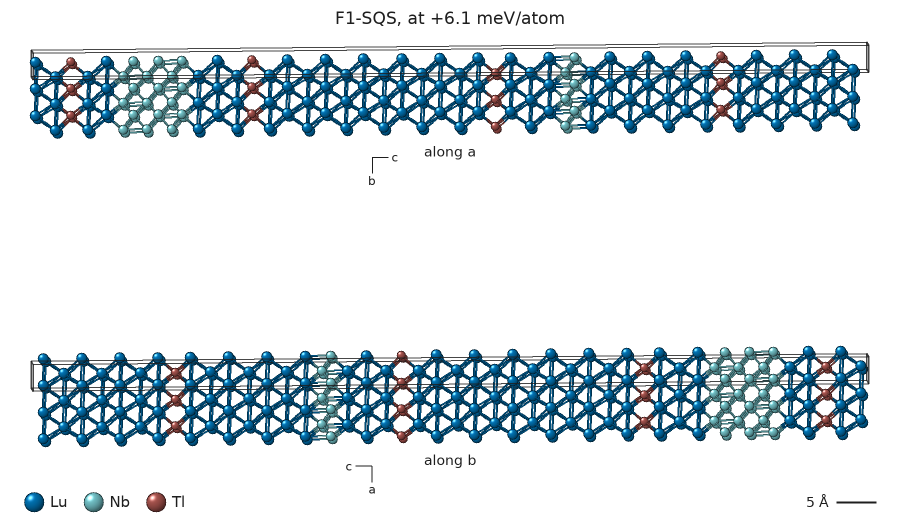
F1-SQS, at +6.1 meV/atom, seen along a (above) and along b (below), with its conventional cell outlined.

## Framework F2

Framework F2 was taken from state S17. In its cell of 48 atoms, Lu and Tl share sites, which gives 91390 arrangements. With the shared sites taken as alike it has space group P4mm, and 8 symmetry operations map the cell on itself. 1867 distinct ones were relaxed. A lattice cluster expansion proposed most of them, by importance sampling, but every energy is the potential's own. In 83 the atoms left the framework as they relaxed.

At 300 K, kT = 0.02585 eV. For F2, the 10 largest terms g exp(−ΔE/kT), with ΔE in eV for the cell of 48 atoms above its lowest ordering, and g the number of arrangements that an ordering stands for:
1 × exp(−0.0000/0.02585) = 1
18.77 × exp(−0.1088/0.02585) = 0.279
25.87 × exp(−0.1253/0.02585) = 0.203
20.95 × exp(−0.1235/0.02585) = 0.1763
21.48 × exp(−0.1244/0.02585) = 0.1749
1.618 × exp(−0.0576/0.02585) = 0.174
22.62 × exp(−0.1259/0.02585) = 0.1739
2.121 × exp(−0.0657/0.02585) = 0.1673
2.101 × exp(−0.0661/0.02585) = 0.1629
18.79 × exp(−0.1229/0.02585) = 0.1617
The other 1857 orderings add 30.87.
Z = 33.54, so F = −kT ln Z = -0.0908 eV for the cell, or -1.89 meV/atom. The mean ΔE is 0.1182 eV, so S = ln Z + ⟨ΔE⟩/kT = 3.513 + 4.570 = 8.083 k for the cell, against ln 91390 = 11.423 k for a random arrangement.

At 900 K, kT = 0.07756 eV. For F2, the 10 largest terms g exp(−ΔE/kT), with ΔE in eV for the cell of 48 atoms above its lowest ordering, and g the number of arrangements that an ordering stands for:
65.25 × exp(−0.1787/0.07756) = 6.515
73.46 × exp(−0.1885/0.07756) = 6.46
68.25 × exp(−0.1832/0.07756) = 6.433
60.79 × exp(−0.1752/0.07756) = 6.345
62.42 × exp(−0.1779/0.07756) = 6.298
126 × exp(−0.2368/0.07756) = 5.947
25.87 × exp(−0.1253/0.07756) = 5.141
209.7 × exp(−0.2959/0.07756) = 4.619
18.77 × exp(−0.1088/0.07756) = 4.615
203.6 × exp(−0.2949/0.07756) = 4.542
The other 1857 orderings add 1880.
Z = 1937, so F = −kT ln Z = -0.5870 eV for the cell, or -12.23 meV/atom. The mean ΔE is 0.2055 eV, so S = ln Z + ⟨ΔE⟩/kT = 7.569 + 2.650 = 10.219 k for the cell, against ln 91390 = 11.423 k for a random arrangement.

For F2 against temperature: the mean energy and the free energy of the arrangements (meV/atom above the lowest state, without vibrations), their entropy and heat capacity (k per atom), the lowest ordering's share, and the Warren–Cowley parameters of nearest shared sites (Lu-Tl), which are negative where unlike neighbours are commoner than by chance. Where the atoms' sizes differ much, that shell can miss the longer bonds, and since the parameters are normalised by the overall composition they can then pass their usual bounds. An ordering's symmetry copies count as arrangements here. A random arrangement's entropy is 0.238 k per atom.
100 K: E +2.3, F +2.2, S 0.014, C 0.076, lowest 92%, α 0.23
200 K: E +3.7, F +1.6, S 0.121, C 0.155, lowest 18%, α 0.23; 35% rests on samples worth 125 independent ones
300 K: E +4.7, F +0.3, S 0.168, C 0.083, lowest 3.0%, α 0.23; 69% rests on samples worth 271 independent ones
450 K: E +5.4, F -2.1, S 0.193, C 0.044, lowest 0.5%, α 0.23; 86% rests on samples worth 449 independent ones
600 K: E +5.9, F -4.6, S 0.204, C 0.029, lowest 0.2%, α 0.23; 91% rests on samples worth 555 independent ones
750 K: E +6.2, F -7.3, S 0.209, C 0.022, lowest 0.1%, α 0.23; 93% rests on samples worth 608 independent ones
900 K: E +6.5, F -10.0, S 0.213, C 0.018, lowest 0.1%, α 0.23; 95% rests on samples worth 634 independent ones
1050 K: E +6.7, F -12.8, S 0.216, C 0.016, lowest under 0.05%, α 0.24; 95% rests on samples worth 645 independent ones
1200 K: E +6.9, F -15.6, S 0.218, C 0.014, lowest under 0.05%, α 0.24; 96% rests on samples worth 649 independent ones
1500 K: E +7.2, F -21.3, S 0.220, C 0.012, lowest under 0.05%, α 0.24; 96% rests on samples worth 645 independent ones
1800 K: E +7.5, F -27.0, S 0.222, C 0.010, lowest under 0.05%, α 0.24; 97% rests on samples worth 631 independent ones

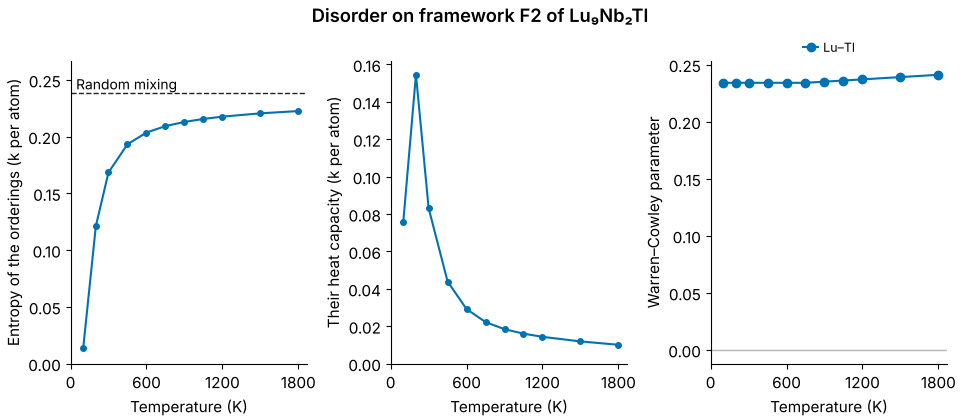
The orderings of framework F2 in equilibrium, without vibrations. Their entropy is 0.168 k per atom at 300 K and 0.213 at 900 K, against 0.238 for random mixing. A negative Warren–Cowley parameter means that unlike neighbours are commoner than by chance.

The lowest ordering of F2:
Cm; a 4.870, b 4.870, c 106.831, α 90.0, β 90.0, γ 90.0
Lu 2a 0.154 0.000 0.053
Lu 2a 0.654 0.000 0.114
Lu 2a 0.155 0.000 0.315
Lu 2a 0.654 0.000 0.075
Lu 2a 0.655 0.000 0.208
Lu 2a 0.653 0.000 0.030
Lu 2a 0.655 0.000 0.293
Lu 2a 0.655 0.000 0.384
Lu 2a 0.655 0.000 0.475
Lu 2a 0.655 0.000 0.247
Lu 2a 0.655 0.000 0.338
Lu 2a 0.155 0.000 0.407
Lu 2a 0.155 0.000 0.498
Lu 2a 0.155 0.000 0.270
Lu 2a 0.155 0.000 0.361
Lu 2a 0.655 0.000 0.430
Lu 2a 0.155 0.000 0.452
Lu 2a 0.155 0.000 0.544
Lu 2a 0.655 0.000 0.846
Lu 2a 0.655 0.000 0.567
Lu 2a 0.155 0.000 0.628
Lu 2a 0.155 0.000 0.778
Lu 2a 0.155 0.000 0.693
Lu 2a 0.155 0.000 0.589
Lu 2a 0.655 0.000 0.521
Lu 2a 0.155 0.000 0.732
Lu 2a 0.155 0.000 0.824
Lu 2a 0.154 0.000 0.915
Lu 2a 0.654 0.000 0.984
Lu 2a 0.655 0.000 0.755
Lu 2a 0.155 0.000 0.869
Lu 2a 0.654 0.000 0.938
Lu 2a 0.153 0.000 0.007
Lu 2a 0.655 0.000 0.801
Lu 2a 0.654 0.000 0.892
Lu 2a 0.154 0.000 0.961
Nb 2a 0.155 0.000 0.190
Nb 2a 0.154 0.000 0.133
Nb 2a 0.154 0.000 0.161
Nb 2a 0.654 0.000 0.146
Nb 2a 0.655 0.000 0.176
Nb 2a 0.655 0.000 0.674
Nb 2a 0.655 0.000 0.647
Nb 2a 0.155 0.000 0.661
Tl 2a 0.154 0.000 0.095
Tl 2a 0.155 0.000 0.227
Tl 2a 0.655 0.000 0.609
Tl 2a 0.655 0.000 0.712
Lu has 12 or 13 neighbours at 3.12–3.46 Å; Nb has 9 to 14 neighbours at 2.82–3.45 Å (uncounted ones from 3.44); Tl has 8 neighbours at 3.19–3.21 Å.
Volume 26.39 Å³/atom. Energy +2.2 meV/atom.

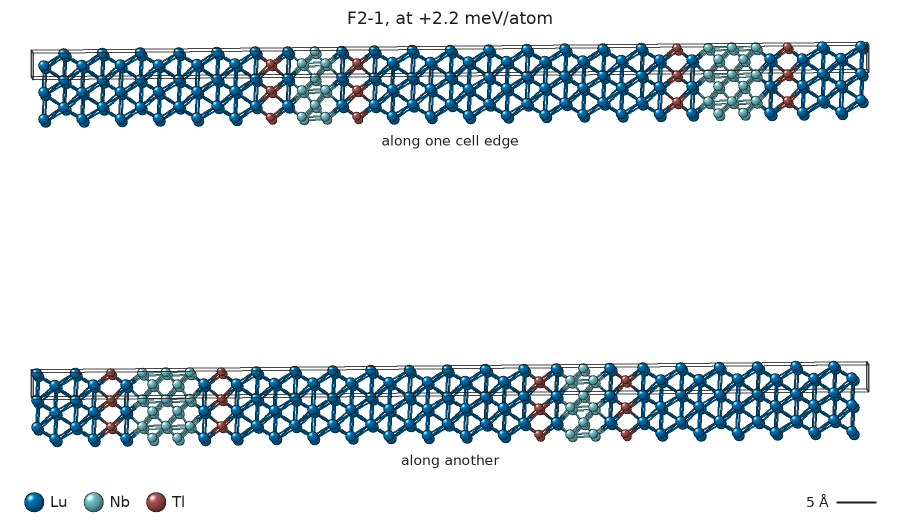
F2-1, at +2.2 meV/atom, seen along one cell edge (above) and along another (below), with its smallest cell outlined.

The special quasirandom structure of F2, relaxed:
Pm; a 3.434, b 3.434, c 107.531, α 90.0, β 90.0, γ 90.0
Lu 1a 0.153 0.000 0.051
Lu 1b 0.654 0.500 0.120
Lu 1a 0.155 0.000 0.321
Lu 1b 0.654 0.500 0.074
Lu 1b 0.654 0.500 0.213
Lu 1a 0.154 0.000 0.096
Lu 1b 0.653 0.500 0.028
Lu 1a 0.154 0.000 0.237
Lu 1b 0.656 0.500 0.389
Lu 1b 0.655 0.500 0.259
Lu 1b 0.655 0.500 0.344
Lu 1a 0.156 0.000 0.490
Lu 1a 0.155 0.000 0.282
Lu 1a 0.155 0.000 0.367
Lu 1b 0.656 0.500 0.428
Lu 1a 0.156 0.000 0.451
Lu 1a 0.156 0.000 0.536
Lu 1b 0.656 0.500 0.598
Lu 1b 0.653 0.500 0.846
Lu 1b 0.656 0.500 0.559
Lu 1a 0.156 0.000 0.621
Lu 1a 0.153 0.000 0.778
Lu 1a 0.155 0.000 0.686
Lu 1b 0.656 0.500 0.513
Lu 1a 0.154 0.000 0.732
Lu 1a 0.153 0.000 0.823
Lu 1a 0.152 0.000 0.915
Lu 1b 0.652 0.500 0.983
Lu 1b 0.653 0.500 0.755
Lu 1a 0.153 0.000 0.869
Lu 1b 0.652 0.500 0.937
Lu 1a 0.152 0.000 0.006
Lu 1b 0.653 0.500 0.801
Lu 1b 0.652 0.500 0.892
Lu 1a 0.152 0.000 0.960
Lu 1b 0.654 0.500 0.710
Nb 1a 0.154 0.000 0.195
Nb 1a 0.154 0.000 0.138
Nb 1a 0.154 0.000 0.167
Nb 1b 0.654 0.500 0.151
Nb 1b 0.654 0.500 0.182
Nb 1b 0.655 0.500 0.667
Nb 1b 0.656 0.500 0.640
Nb 1a 0.156 0.000 0.654
Tl 1b 0.655 0.500 0.302
Tl 1b 0.656 0.500 0.471
Tl 1a 0.156 0.000 0.409
Tl 1a 0.156 0.000 0.578
Lu has 12 or 13 neighbours at 3.14–3.52 Å; Nb has 9 to 14 neighbours at 2.81–3.50 Å (uncounted ones from 3.43); Tl has 8 neighbours at 3.20–3.22 Å.
Volume 26.42 Å³/atom. Energy +8.5 meV/atom.

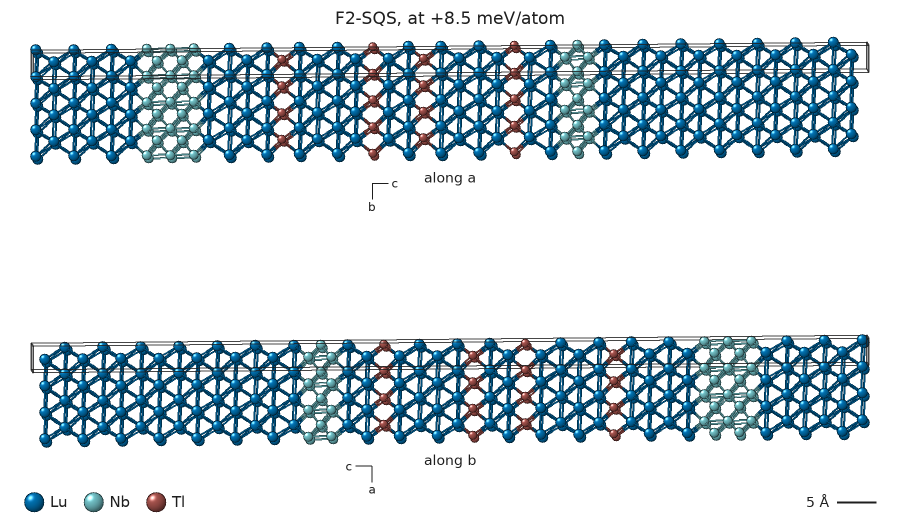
F2-SQS, at +8.5 meV/atom, seen along a (above) and along b (below), with its conventional cell outlined.

## Framework F3

Framework F3 was taken from state S37. In its cell of 48 atoms, Lu and Tl share sites, which gives 91390 arrangements. With the shared sites taken as alike it has space group P4/nmm, and 32 symmetry operations map the cell on itself. 1380 distinct ones were relaxed. A lattice cluster expansion proposed most of them, by importance sampling, but every energy is the potential's own.

At 300 K, kT = 0.02585 eV. For F3, the 10 largest terms g exp(−ΔE/kT), with ΔE in eV for the cell of 48 atoms above its lowest ordering, and g the number of arrangements that an ordering stands for:
8 × exp(−0.0000/0.02585) = 8
8 × exp(−0.0027/0.02585) = 7.197
8 × exp(−0.0031/0.02585) = 7.104
8 × exp(−0.0039/0.02585) = 6.883
8 × exp(−0.0043/0.02585) = 6.769
8 × exp(−0.0045/0.02585) = 6.719
8 × exp(−0.0047/0.02585) = 6.669
8 × exp(−0.0057/0.02585) = 6.414
8 × exp(−0.0059/0.02585) = 6.367
8 × exp(−0.0090/0.02585) = 5.653
The other 1370 orderings add 269.2.
Z = 336.9, so F = −kT ln Z = -0.1505 eV for the cell, or -3.13 meV/atom. The mean ΔE is 0.0373 eV, so S = ln Z + ⟨ΔE⟩/kT = 5.820 + 1.443 = 7.263 k for the cell, against ln 91390 = 11.423 k for a random arrangement.

At 900 K, kT = 0.07756 eV. For F3, the 10 largest terms g exp(−ΔE/kT), with ΔE in eV for the cell of 48 atoms above its lowest ordering, and g the number of arrangements that an ordering stands for:
52.28 × exp(−0.0720/0.07756) = 20.66
57.83 × exp(−0.0983/0.07756) = 16.28
57.25 × exp(−0.0998/0.07756) = 15.8
46.82 × exp(−0.0922/0.07756) = 14.27
108.3 × exp(−0.1604/0.07756) = 13.69
113.8 × exp(−0.1770/0.07756) = 11.62
44.15 × exp(−0.1055/0.07756) = 11.33
16.99 × exp(−0.0384/0.07756) = 10.35
31.44 × exp(−0.0865/0.07756) = 10.3
31.11 × exp(−0.0873/0.07756) = 10.1
The other 1370 orderings add 1932.
Z = 2067, so F = −kT ln Z = -0.5920 eV for the cell, or -12.33 meV/atom. The mean ΔE is 0.1315 eV, so S = ln Z + ⟨ΔE⟩/kT = 7.634 + 1.696 = 9.329 k for the cell, against ln 91390 = 11.423 k for a random arrangement.

For F3 against temperature: the mean energy and the free energy of the arrangements (meV/atom above the lowest state, without vibrations), their entropy and heat capacity (k per atom), the lowest ordering's share, and the Warren–Cowley parameters of nearest shared sites (Lu-Tl), which are negative where unlike neighbours are commoner than by chance. Where the atoms' sizes differ much, that shell can miss the longer bonds, and since the parameters are normalised by the overall composition they can then pass their usual bounds. An ordering's symmetry copies count as arrangements here. A random arrangement's entropy is 0.238 k per atom.
100 K: E +4.7, F +3.7, S 0.117, C 0.028, lowest 9.4%, α -0.15
200 K: E +5.0, F +2.6, S 0.136, C 0.032, lowest 4.1%, α -0.15; 4.5% rests on samples worth 15 independent ones
300 K: E +5.3, F +1.4, S 0.151, C 0.042, lowest 2.4%, α -0.15; 14% rests on samples worth 47 independent ones
450 K: E +5.9, F -0.7, S 0.169, C 0.042, lowest 1.3%, α -0.14; 29% rests on samples worth 95 independent ones
600 K: E +6.4, F -2.9, S 0.180, C 0.038, lowest 0.8%, α -0.14; 41% rests on samples worth 142 independent ones
750 K: E +6.9, F -5.3, S 0.188, C 0.034, lowest 0.5%, α -0.14; 50% rests on samples worth 186 independent ones
900 K: E +7.3, F -7.8, S 0.194, C 0.032, lowest 0.4%, α -0.13; 56% rests on samples worth 225 independent ones
1050 K: E +7.7, F -10.3, S 0.199, C 0.030, lowest 0.3%, α -0.13; 60% rests on samples worth 260 independent ones
1200 K: E +8.1, F -12.9, S 0.203, C 0.029, lowest 0.2%, α -0.12; 64% rests on samples worth 288 independent ones
1500 K: E +8.8, F -18.3, S 0.209, C 0.027, lowest 0.2%, α -0.12; 69% rests on samples worth 328 independent ones
1800 K: E +9.5, F -23.8, S 0.214, C 0.026, lowest 0.1%, α -0.11; 73% rests on samples worth 350 independent ones

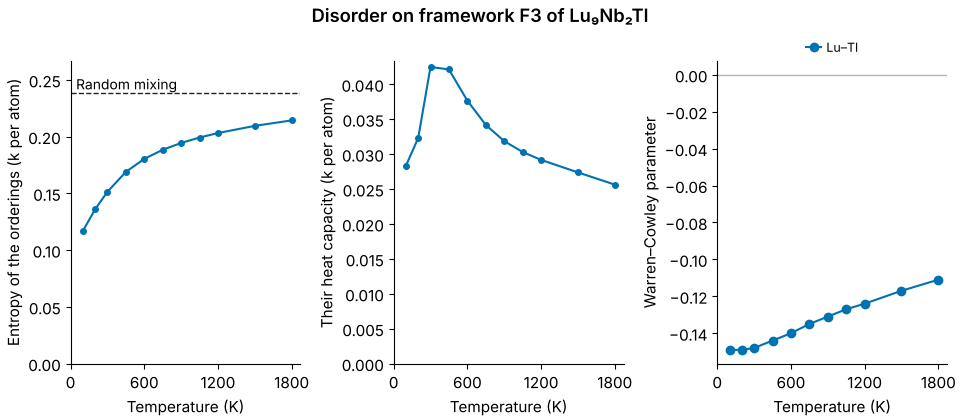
The orderings of framework F3 in equilibrium, without vibrations. Their entropy is 0.151 k per atom at 300 K and 0.194 at 900 K, against 0.238 for random mixing. A negative Warren–Cowley parameter means that unlike neighbours are commoner than by chance.

The lowest ordering of F3:
Pm; a 4.789, b 4.788, c 54.788, α 90.0, β 90.0, γ 90.0
Lu 1b 0.749 0.500 0.210
Lu 1a 0.750 0.000 0.077
Lu 1a 0.751 0.000 0.611
Lu 1b 0.750 0.500 0.921
Lu 1a 0.749 0.000 0.164
Lu 1a 0.750 0.000 0.877
Lu 1a 0.749 0.000 0.254
Lu 1b 0.750 0.500 0.834
Lu 1b 0.751 0.500 0.481
Lu 1a 0.750 0.000 0.345
Lu 1a 0.751 0.000 0.791
Lu 1b 0.751 0.500 0.568
Lu 1a 0.751 0.000 0.436
Lu 1b 0.750 0.500 0.300
Lu 1b 0.750 0.500 0.744
Lu 1a 0.751 0.000 0.524
Lu 1b 0.750 0.500 0.390
Lu 1b 0.751 0.500 0.657
Lu 1a 0.249 0.000 0.208
Lu 1b 0.250 0.500 0.077
Lu 1b 0.251 0.500 0.614
Lu 1a 0.250 0.000 0.921
Lu 1b 0.249 0.500 0.164
Lu 1a 0.249 0.000 0.121
Lu 1b 0.249 0.500 0.254
Lu 1a 0.250 0.000 0.834
Lu 1b 0.250 0.500 0.701
Lu 1a 0.251 0.000 0.481
Lu 1b 0.250 0.500 0.345
Lu 1b 0.251 0.500 0.788
Lu 1a 0.251 0.000 0.568
Lu 1b 0.251 0.500 0.435
Lu 1a 0.250 0.000 0.300
Lu 1a 0.250 0.000 0.744
Lu 1a 0.250 0.000 0.390
Lu 1a 0.251 0.000 0.657
Nb 1b 0.750 0.500 0.041
Nb 1b 0.750 0.500 0.984
Nb 1a 0.750 0.000 0.014
Nb 1a 0.750 0.000 0.956
Nb 1a 0.250 0.000 0.042
Nb 1a 0.250 0.000 0.984
Nb 1b 0.250 0.500 0.014
Nb 1b 0.250 0.500 0.958
Tl 1b 0.749 0.500 0.121
Tl 1a 0.750 0.000 0.701
Tl 1b 0.250 0.500 0.877
Tl 1b 0.251 0.500 0.524
Lu has 12 or 13 neighbours at 3.07–3.49 Å; Nb has 9 to 13 neighbours at 2.80–3.46 Å (uncounted ones from 3.39); Tl has 12 neighbours at 3.37–3.39 Å.
Volume 26.17 Å³/atom. Energy +4.5 meV/atom.

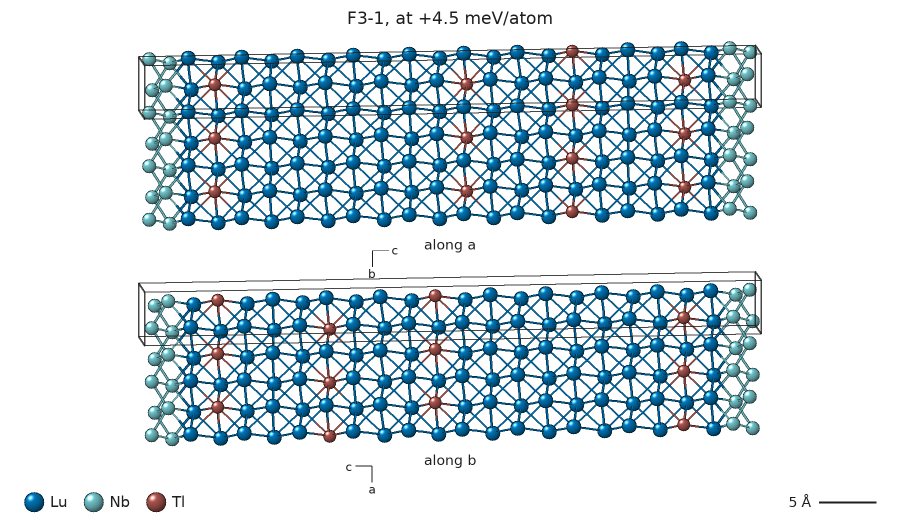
F3-1, at +4.5 meV/atom, seen along a (above) and along b (below), with its conventional cell outlined.

The special quasirandom structure of F3, relaxed:
P1; a 4.730, b 4.829, c 55.380, α 90.0, β 90.0, γ 90.0
Lu 0.751 0.747 0.921
Lu 0.751 0.248 0.077
Lu 0.750 0.749 0.124
Lu 0.751 0.248 0.876
Lu 0.752 0.750 0.745
Lu 0.750 0.249 0.168
Lu 0.750 0.749 0.302
Lu 0.750 0.249 0.521
Lu 0.752 0.750 0.656
Lu 0.750 0.749 0.213
Lu 0.750 0.249 0.433
Lu 0.751 0.750 0.566
Lu 0.752 0.250 0.701
Lu 0.750 0.249 0.258
Lu 0.750 0.749 0.477
Lu 0.751 0.250 0.611
Lu 0.252 0.749 0.790
Lu 0.251 0.247 0.921
Lu 0.249 0.249 0.387
Lu 0.250 0.748 0.077
Lu 0.251 0.248 0.831
Lu 0.250 0.249 0.124
Lu 0.251 0.748 0.873
Lu 0.252 0.250 0.747
Lu 0.250 0.749 0.168
Lu 0.250 0.249 0.304
Lu 0.250 0.749 0.522
Lu 0.252 0.250 0.656
Lu 0.250 0.249 0.213
Lu 0.250 0.749 0.431
Lu 0.251 0.250 0.566
Lu 0.252 0.750 0.702
Lu 0.250 0.749 0.259
Lu 0.250 0.249 0.476
Lu 0.251 0.750 0.611
Lu 0.250 0.749 0.347
Nb 0.751 0.247 0.957
Nb 0.751 0.248 0.014
Nb 0.751 0.747 0.984
Nb 0.750 0.748 0.041
Nb 0.251 0.747 0.958
Nb 0.251 0.748 0.014
Nb 0.251 0.247 0.984
Nb 0.251 0.248 0.041
Tl 0.752 0.250 0.787
Tl 0.750 0.749 0.391
Tl 0.751 0.748 0.834
Tl 0.750 0.249 0.344
Lu has 12 or 13 neighbours at 3.09–3.58 Å; Nb has 9 or 10 neighbours at 2.79–3.51 Å (uncounted ones from 3.38); Tl has 10 neighbours at 3.21–3.40 Å.
Volume 26.35 Å³/atom. Energy +31.2 meV/atom.

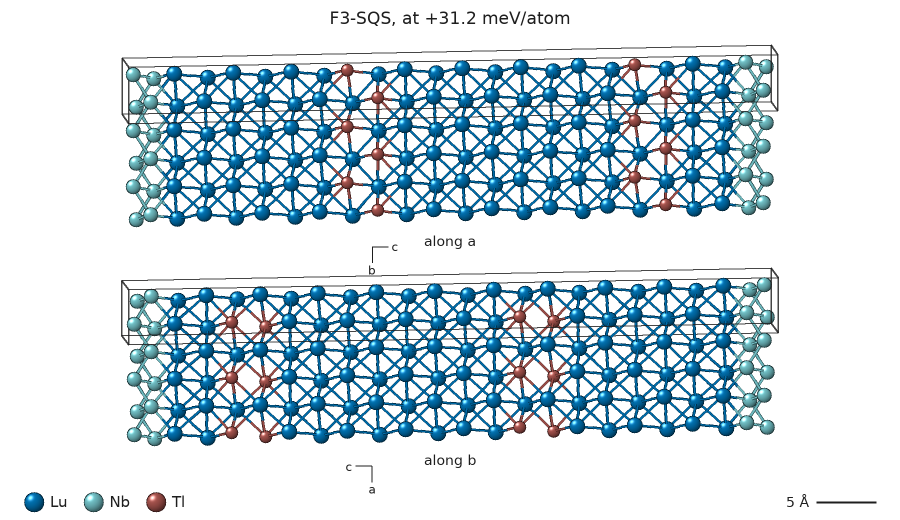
F3-SQS, at +31.2 meV/atom, seen along a (above) and along b (below), with its conventional cell outlined.

## Competing phases

28 phases of these elements were relaxed in the same potential. They are known or predicted structures, some with an element swapped. The lowest mixture of them with the composition Lu9Nb2Tl, by shares of the atoms, with formation energies in eV per atom:
0.1667 of Nb (Im-3m), 0.0000
0.6111 of Lu (P63/mmc), 0.0000
0.2222 of Lu5Tl3 (P63/mcm), -0.3913
The mixture's formation energy is -0.0869 and that of the lowest state of Lu9Nb2Tl is -0.0185 eV per atom, so the crystal lies 68.4 meV/atom above the mixture at 0 K, without zero-point energy. At 0 K in this potential, Lu9Nb2Tl is unstable against decomposition into Nb, Lu and Lu5Tl3. A competing phase that the list lacks would raise that height.

Other phases, with the space group that each started in, its formation energy in eV per atom and its height in meV per atom above that mixture's plane:
Lu3Tl2 (I4/mcm) -0.403, +15
Lu (R-3m) 0.017, +17
Lu5Tl3 (I4/mcm) -0.363, +28
Lu2Tl (P63/mmc) -0.315, +32
Lu3Tl2 (P4/mbm) -0.352, +65
Lu5Tl4 (P63/mcm) -0.395, +69
Lu11Tl10 (I4/mmm) -0.395, +102
Lu (Im-3m) 0.122, +122
LuTl (P4/mmm) -0.379, +143
LuTl (Pm-3m) -0.371, +151
LuTl (Cmcm) -0.370, +152
Nb (P-1) 0.175, +175
Nb (Fm-3m) 0.309, +308
Nb3Tl (Pm-3n) 0.068, +329
Lu3Tl5 (Pnma) -0.319, +334
Lu3Tl5 (Cmcm) -0.314, +338
LuTl2 (Cmmm) -0.306, +390
LuTl3 (Pm-3m) -0.247, +535
LuTl3 (P63/mmc) -0.187, +596
Tl (P63/mmc) 0.000, +1043
Tl (Im-3m) 0.001, +1044
Tl (Fm-3m) 0.002, +1046
Tl (P63/mmc) 0.003, +1046

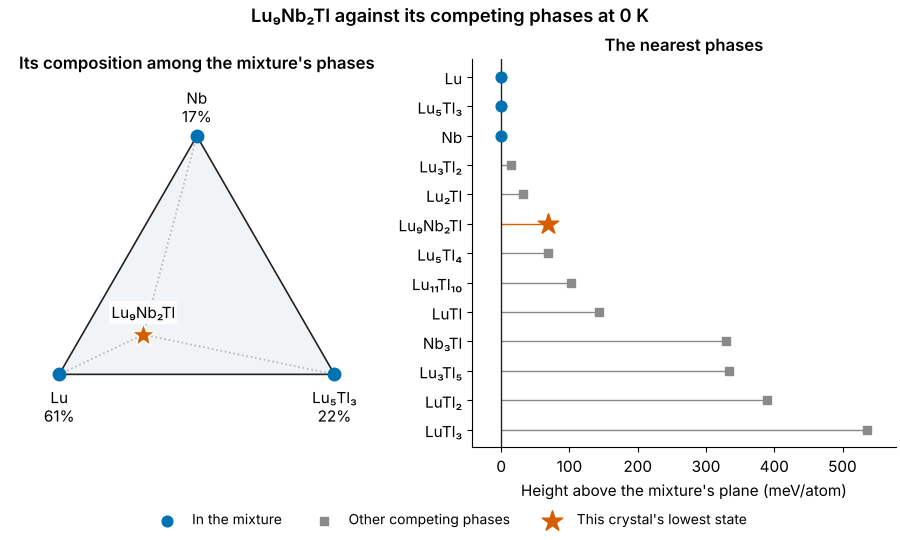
At 0 K the lowest state of Lu9Nb2Tl lies 68.4 meV/atom above the lowest mixture of the competing phases that were tried, which by shares of the atoms is 61% Lu, 22% Lu5Tl3 and 17% Nb. On the right, the lowest form of each nearby phase is set against a plane through the mixture's energies.

## The polymorphs against temperature

A polymorph is one ordered structure, or one framework with all its orderings, and states of nearly the same structure count as one. Its free energy is its static energy, with the free energy of its own orderings if it has any, plus harmonic vibrations, which for a framework are interpolated between those of up to three orderings. The symmetry copies of a framework's lowest ordering don't count as entropy in it. Polymorphs don't mix: at each temperature the crystal takes the one of lowest free energy. The harmonic estimate flatters floppy frameworks, above all when hot, and knows nothing of melting. Orderings are worked out for only a few frameworks at most, so any other polymorph has no entropy of mixing, and its free energy is an upper bound.

The polymorphs in order of free energy at 300 K, with the space group (at a tolerance of its own, so it can differ from the other tables') and the volume in Å³/atom of the lowest state, and the energy in meV per atom above the products: static, and then the free energy at 100, 300, 600 and 900 K:
F1, Cm, 26.39: +68.5; +67.9, +65.1, +58.8, +52.0 (orderings of one framework)
F3, Pmm2, 26.17: +73.0; +70.8, +66.2, +58.1, +49.4 (orderings of one framework)
F2, P4mm, 26.39: +70.7; +70.0, +67.2, +60.7, +53.7 (orderings of one framework)
S64, Pm, 26.48: +78.1; +77.4, +76.5, +74.9, +73.4
S83, Cm, 26.49: +79.4; +78.7, +77.7, +76.1, +74.5
S84, P4mm, 26.39: +79.5; +78.8, +77.9, +76.4, +74.9
S85, Pm, 26.48: +79.6; +79.0, +78.1, +76.7, +75.2
S87, Cm, 26.49: +79.7; +79.1, +78.2, +76.7, +75.1
S94, Cm, 26.43: +80.2; +79.5, +78.3, +76.5, +74.6
S103, P4mm, 26.49: +80.7; +79.9, +78.9, +77.3, +75.6
S104, P4mm, 26.49: +80.7; +80.0, +79.0, +77.3, +75.7
S89, P4mm, 26.48: +79.9; +79.5, +79.0, +78.2, +77.4
S110, P4mm, 26.48: +81.0; +80.3, +79.3, +77.7, +76.0
S96, P4mm, 26.48: +80.3; +79.9, +79.3, +78.0, +75.3 (vibrations borrowed from the most alike state)

Would Lu9Nb2Tl split into other compounds? At each temperature in K, its lowest polymorph, that polymorph's free energy in meV per atom above the products', so that it splits where this is positive, and the reaction:
0 (static): S1, +68.4; 3 Lu9Nb2Tl → 6 Nb + 22 Lu + Lu5Tl3
100: F1, +67.9; 3 Lu9Nb2Tl → 6 Nb + 22 Lu + Lu5Tl3
200: F1, +66.8; 3 Lu9Nb2Tl → 6 Nb + 22 Lu + Lu5Tl3
300: F1, +65.1; 3 Lu9Nb2Tl → 6 Nb + 22 Lu + Lu5Tl3
450: F1, +62.0; 3 Lu9Nb2Tl → 6 Nb + 22 Lu + Lu5Tl3
600: F3, +58.1; 3 Lu9Nb2Tl → 6 Nb + 22 Lu + Lu5Tl3
750: F3, +53.8; 3 Lu9Nb2Tl → 6 Nb + 22 Lu + Lu5Tl3
900: F3, +49.4; 3 Lu9Nb2Tl → 6 Nb + 22 Lu + Lu5Tl3

In this potential, at 100, 200, 300, 450, 600, 750 and 900 K Lu9Nb2Tl is unstable, and would split into Lu, Lu5Tl3 and Nb. The products are the lowest mixture of the competing phases at each temperature, as ordered harmonic solids or ideal gases at 1 bar. There are no liquids, so a temperature at which a gas appears is rough. They form no solid solutions, which flatters a hot crystal. Nothing here says how fast it would split. Among the products at 0 K, Lu5Tl3 came from a known structure with an element swapped.

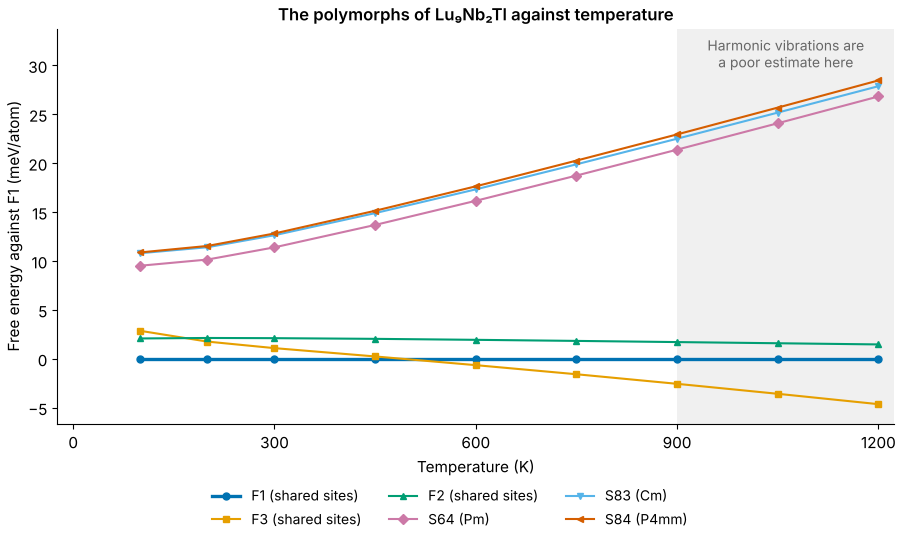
The free energies of the 6 polymorphs that come nearest to the lowest at some temperature up to 900 K, each with harmonic vibrations and any orderings of its own. The lowest is F1 from 100 to 450 K and F3 from 600 to 900 K. The next is F3 at 300 K, 1.1 meV/atom higher, and F1 at 900 K, 2.6 meV/atom higher.

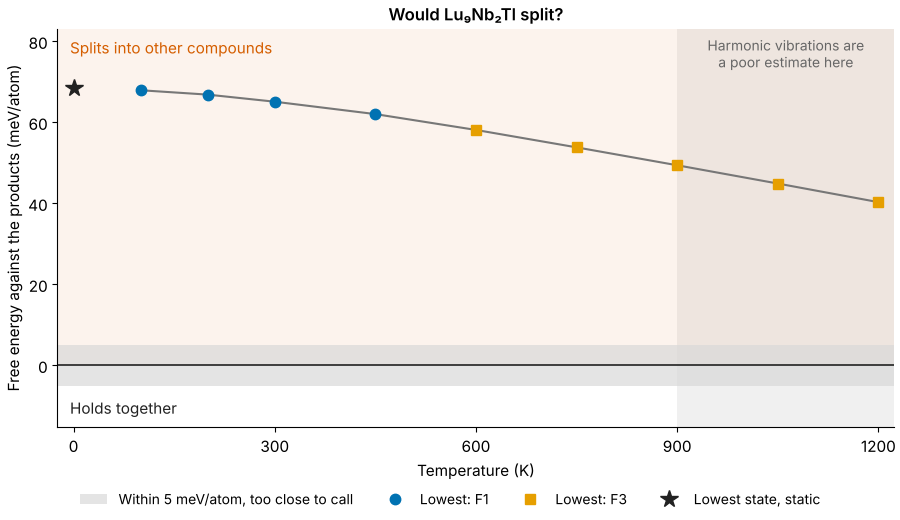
The free energy of the lowest polymorph against the lowest products at each temperature, in the learned potential with harmonic vibrations on both sides. It lies at +65.1 meV/atom at 300 K and +49.4 at 900 K. The products are Lu, Lu5Tl3 and Nb at 300 K, and the same at 900 K. They form no solid solutions, and nothing is allowed to melt.
